# Band edges against the vacuum: LaYb2Ge3F19, polymorph F2

The nominal charges in LaYb2Ge3F19 are La +3, Yb +2, Ge +4 and F -1.

## Set-up

The slabs are cut from polymorph F2, in its state F2-1, as DFT relaxed it. All the spins start parallel, as in the lowest order that fits the crystal's cell. No other order or filling of the orbitals was tried in the slabs. U is 6.9 eV on Yb, as calculated for this crystal. The crystal's cell and atoms were relaxed without U, and are kept. The slabs are those of the surface energies, with the same indices.

A crystal's levels have no zero of their own, so a slab ties them to the vacuum. A thin slab's own levels are moved by its faces and by confinement, so the crystal's edges are carried into it instead, by the potential at the cores of the atoms in its middle. The ionisation energy runs from the valence top to the vacuum, and the electron affinity from the conduction bottom. Both depend on the face, through its dipole.

## The crystal

In r²SCAN+rVV10+U on a 3×2×2 mesh, VASP printed the potential at each atom's core, and the levels at the k-points of the two edges:

```
 average (electrostatic) potential at core
       1-120.5657       2-120.2990       3-120.3674       4-119.2453       5-120.2948
       6-119.6989       7-120.4985       8-120.6315       9-120.6497      10-120.3724
      11-120.9023      12-120.5030      13-120.8113      14-119.8172      15-118.9539
      16-120.1958      17-120.6026      18-120.6909      19-120.6562      20-120.2891
      21-119.7489      22-120.2773      23-119.5223      24-120.3688      25-120.5572
      26-120.2493      27-119.6108      28-120.7429      29-119.7101      30-120.3955
      31-119.9748      32-120.6001      33-120.5098      34-119.4778      35-120.4202
      36-120.7659      37-120.8180      38-120.5466      39 -38.4407      40 -37.0952
      41 -38.6694      42 -38.1610      43 -38.5499      44 -37.2993      45-135.2693
      46-134.8724      47 -78.8793      48 -79.5285      49 -78.9928      50 -79.1714

 spin component 2
 k-point     6 :       0.3333    0.0000    0.5000
  band No.  band energies     occupation 
    231      -1.0490      1.00000
    232      -0.1232      1.00000
    233       0.5103      1.00000
    234       4.6558      0.00000
    235       4.8188      0.00000
    236       4.9329      0.00000

 spin component 1
 k-point     4 :       0.3333    0.5000    0.0000
  band No.  band energies     occupation 
    233      -1.0459      1.00000
    234      -0.0096      1.00000
    235       0.3305      1.00000
    236       4.3102      0.00000
    237       5.8756      0.00000
    238       5.9103      0.00000
```

The highest filled level is 0.510 eV and the lowest empty one 4.310, on the crystal's own zero. The gap on this mesh is 3.800 eV.

## The (001) face

The slab has 50 atoms in 1 repeat of the crystal, and as cut is 10.9 Å thick. No thicker one was run in DFT.

This is VASP's electrostatic energy of an electron, averaged over planes, on the slab's own zero. Each pair is a height above the slab's middle in Å and the energy in eV.

```
−12.78 4.715; −12.28 4.715; −11.78 4.715; −11.28 4.715; −10.78 4.715; −10.28 4.715; −9.78 4.715; −9.28 4.715; −8.78 4.715; −8.28 4.714; −7.78 4.714; −7.28 4.712; −6.78 4.698; −6.28 4.584; −5.78 3.544; −5.28 1.142; −4.78 0.115; −4.28 −4.973; −3.78 −12.011; −3.28 −11.998; −2.78 −4.941; −2.28 −0.896; −1.78 −2.970; −1.28 −1.524; −0.78 −2.665; −0.28 −8.628; 0.22 −8.370; 0.72 −5.263; 1.22 −2.188; 1.72 −3.498; 2.22 −2.583; 2.72 −4.856; 3.22 −12.877; 3.72 −13.776; 4.22 −8.954; 4.72 −2.513; 5.22 −0.578; 5.72 1.440; 6.22 2.678; 6.72 2.822; 7.22 2.840; 7.72 2.843; 8.22 2.843; 8.72 2.843; 9.22 2.843; 9.72 2.843; 10.22 2.843; 10.72 2.843; 11.22 2.843; 11.72 2.843; 12.22 2.843; 12.72 2.843
```

The vacuum level, read 1.5 Å from the cell's edge, is 4.714 eV below the slab and 2.843 above it. It changes by 0.000 eV over the next 0.7 Å inward.

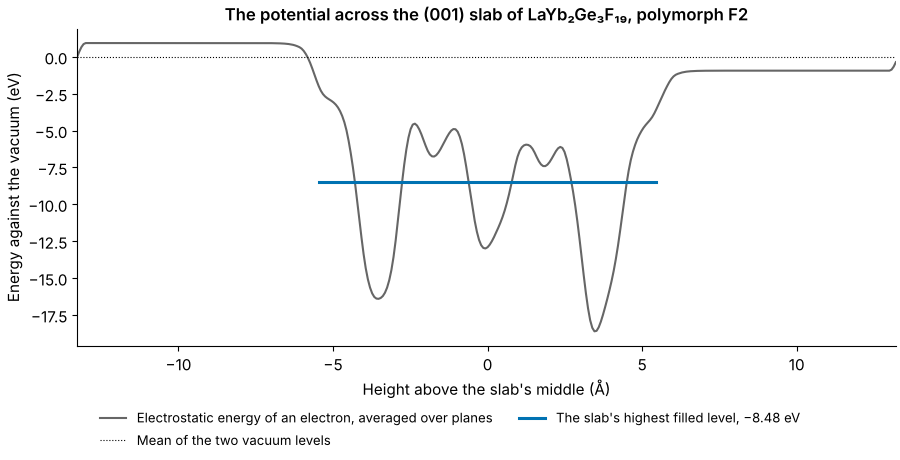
The potential across the (001) slab in r²SCAN+rVV10+U, with the slab's own highest filled level. The step at the cell's edge is the dipole correction.

VASP printed the potential at each atom's core, and the levels at the k-points of the slab's highest filled one and its lowest empty one:

```
 average (electrostatic) potential at core
       1-123.4770       2-123.4700       3-123.5986       4-124.8090       5-124.7864
       6-124.8966       7-124.7417       8-124.9922       9-124.6008      10-124.6942
      11-124.7382      12-124.8427      13-124.9847      14-124.4556      15-124.6474
      16-125.2161      17-124.3995      18-124.8543      19-124.9642      20-125.6180
      21-125.9473      22-126.1418      23-125.5623      24-125.8126      25-126.1816
      26-126.1146      27-126.8402      28-126.3326      29-126.5099      30-126.5821
      31-126.1953      32-126.3236      33-126.2933      34-126.6605      35-126.3337
      36-125.4248      37-125.4740      38-125.1680      39 -42.6486      40 -42.4466
      41 -42.2538      42 -42.7821      43 -44.2163      44 -44.1731      45-140.0183
      46-141.5970      47 -83.9665      48 -84.2261      49 -84.3212      50 -85.6682

 spin component 1
 k-point     2 :       0.5000    0.0000    0.0000
  band No.  band energies     occupation 
    232      -5.3466      1.00000
    233      -5.3087      1.00000
    234      -4.7016      1.00000
    235      -1.8387      0.00000
    236      -0.5069      0.00000
    237      -0.4461      0.00000

 spin component 1
 k-point     4 :       0.5000    0.5000    0.0000
  band No.  band energies     occupation 
    232      -5.3273      1.00000
    233      -5.3135      1.00000
    234      -4.8403      1.00000
    235      -1.8403      0.00000
    236      -0.5077      0.00000
    237      -0.4456      0.00000
```

The potential at each atom's core, in eV, is compared with that at the same site of the crystal. The atoms marked as inner give the shift between the two zeros, and the others show how far the face's influence reaches.

| Atom | Height (Å) | In the slab | In the crystal | Shift | Inner |
| --- | --- | --- | --- | --- | --- |
| F 1 | −5.44 | −123.477 | −120.566 | −2.911 |  |
| F 2 | −5.18 | −123.470 | −120.289 | −3.181 |  |
| F 3 | −4.67 | −123.599 | −118.954 | −4.645 |  |
| F 4 | −4.08 | −124.809 | −120.369 | −4.440 |  |
| F 5 | −3.97 | −124.786 | −120.295 | −4.492 |  |
| F 7 | −3.81 | −124.742 | −120.249 | −4.492 |  |
| Ge 39 | −3.76 | −42.649 | −38.441 | −4.208 |  |
| F 8 | −3.74 | −124.992 | −120.499 | −4.494 |  |
| F 6 | −3.73 | −124.897 | −120.420 | −4.476 |  |
| Yb 47 | −3.58 | −83.966 | −79.171 | −4.795 |  |
| Ge 40 | −3.54 | −42.447 | −38.161 | −4.286 |  |
| F 9 | −3.31 | −124.601 | −120.196 | −4.405 |  |
| La 45 | −3.26 | −140.018 | −134.872 | −5.146 |  |
| F 10 | −3.25 | −124.694 | −120.367 | −4.327 |  |
| F 11 | −2.96 | −124.738 | −120.277 | −4.461 |  |
| F 12 | −2.08 | −124.843 | −119.749 | −5.094 |  |
| F 13 | −1.93 | −124.985 | −120.503 | −4.482 | yes |
| F 14 | −1.80 | −124.456 | −119.975 | −4.481 | yes |
| F 15 | −1.62 | −124.647 | −119.478 | −5.170 | yes |
| F 16 | −1.52 | −125.216 | −120.299 | −4.917 | yes |
| F 17 | −1.21 | −124.400 | −119.245 | −5.154 | yes |
| F 18 | −0.33 | −124.854 | −119.611 | −5.243 | yes |
| F 19 | −0.19 | −124.964 | −119.710 | −5.254 | yes |
| Yb 48 | −0.10 | −84.226 | −78.879 | −5.347 | yes |
| Ge 41 | −0.03 | −42.254 | −37.095 | −5.159 | yes |
| F 20 | 0.06 | −125.618 | −120.372 | −5.246 | yes |
| Yb 49 | 0.06 | −84.321 | −78.993 | −5.328 | yes |
| Ge 42 | 0.16 | −42.782 | −37.299 | −5.483 | yes |
| F 21 | 0.42 | −125.947 | −120.510 | −5.438 | yes |
| F 22 | 0.90 | −126.142 | −120.632 | −5.510 | yes |
| F 23 | 1.44 | −125.562 | −119.699 | −5.863 | yes |
| F 24 | 1.56 | −125.813 | −119.817 | −5.995 | yes |
| F 25 | 1.87 | −126.182 | −120.650 | −5.532 | yes |
| F 26 | 2.00 | −126.115 | −120.547 | −5.568 | yes |
| F 27 | 2.01 | −126.840 | −120.743 | −6.097 | yes |
| F 28 | 2.75 | −126.333 | −120.902 | −5.430 |  |
| F 29 | 3.34 | −126.510 | −120.691 | −5.819 |  |
| F 30 | 3.36 | −126.582 | −120.818 | −5.764 |  |
| Yb 50 | 3.38 | −85.668 | −79.528 | −6.140 |  |
| F 31 | 3.49 | −126.195 | −120.603 | −5.593 |  |
| Ge 43 | 3.53 | −44.216 | −38.669 | −5.547 |  |
| F 32 | 3.54 | −126.324 | −120.600 | −5.724 |  |
| La 46 | 3.55 | −141.597 | −135.269 | −6.328 |  |
| Ge 44 | 3.78 | −44.173 | −38.550 | −5.623 |  |
| F 34 | 4.03 | −126.660 | −120.811 | −5.849 |  |
| F 33 | 4.05 | −126.293 | −120.557 | −5.736 |  |
| F 35 | 4.21 | −126.334 | −120.656 | −5.677 |  |
| F 36 | 4.62 | −125.425 | −119.522 | −5.903 |  |
| F 37 | 5.08 | −125.474 | −120.766 | −4.708 |  |
| F 38 | 5.47 | −125.168 | −120.395 | −4.773 |  |

The 19 inner atoms' mean shift is −5.330 eV, with a scatter of 0.190 about a slope that, if it went on, would drop 1.57 eV from the middle to a side.

No band edges are taken from this face, since its two sides differ, and its middle holds a field of about 0.3 V/Å, in a slab 11 Å thick. Its own highest filled level lies 9.42 and 7.54 eV under the vacuum below and above.

## Limits

The faces are clean and in vacuum. Water, adsorbates or another termination add dipoles, which would move these levels. Spin–orbit coupling is left out, and would move an edge that lies on a heavy element. An edge that lies in a shell with a U moves with that U, whose own error isn't in the bar, and multiplets are left out. (001) gives no band edges, since its two sides differ, and its middle holds a field of about 0.3 V/Å, in a slab 11 Å thick.
